# Adsorption of small molecules: K16CaPb11Br32O4, polymorph F1

The nominal charges in K16CaPb11Br32O4 are K +1, Ca +2, Pb +2, Br -1 and O -2.

## Set-up

The slabs are cut from F1-1, the ordering of polymorph F1 that stands for the most weight at 300 K, 77%. Its indices are those of the surface energies.

The adsorption energy is E = E_both − E_slab − E_molecule, which is negative where the molecule binds. It bears on how the crystal takes to air, and on its use as a sensor or a catalyst.

The face is (001), on its best cut. It is the upper side of the (001) slab, whose other side differs and isn't searched. It is in a slab of 64 atoms whose surface cell is 11.72 by 12.01 Å at 115.5°, with one molecule in it. The sites are searched in PET-MAD, an open machine-learned potential trained on r²SCAN, with the D3 dispersion correction added. In each try the molecule is turned at random, lowered at a random place until it touches, and relaxed together with 19 of the slab's atoms. Those over 4 Å under the top are held. Water is also started split, as OH and H. A molecule counts as split if its own bonds have changed. After each try the molecule is taken away and the face relaxed again. If that lies over 0.05 eV under the clean face, the molecule has also set off a change of the face, and E_slab is the changed face's energy. A try doesn't count if it gains over 6 eV, if it only swaps an H with the slab, or if the molecule or a piece of it ends over 4.5 Å from the slab.

## The search

PET-MAD returned −248.5267 eV for the clean slab, and the following for the molecules alone.

| Molecule | Energy (eV) | Bonds (Å) |
| --- | --- | --- |
| H₂O | −15.3019 | O–H 0.96, O–H 0.96 |
| CO₂ | −24.7570 | C–O 1.16, C–O 1.16 |
| CO | −16.0395 | O–C 1.13 |
| NH₃ | −20.7768 | N–H 1.01, N–H 1.01, N–H 1.01 |

### H₂O

The contacts are the shortest distance from each of the molecule's elements to the slab, and name the molecule's atom first. The height is its mean above the face's outermost atom.

| Started | Ended | Energy (eV) | E_slab (eV) | Adsorption energy (eV) | Its bonds (Å) | Closest contacts (Å) | Height (Å) | Face's largest move (Å) | Counts |
| --- | --- | --- | --- | --- | --- | --- | --- | --- | --- |
| whole | whole | −264.6290 | −248.5267 | −0.800 | O–H 0.96, O–H 0.98 | H–Br 2.30, O–K 2.71 | 0.07 | 0.26 | yes |
| split | whole | −264.6242 | −248.5267 | −0.796 | O–H 0.96, O–H 0.98 | H–Br 2.38, O–K 2.69 | −0.17 | 2.96 | yes |
| split | whole | −264.6015 | −248.5267 | −0.773 | O–H 0.96, O–H 0.98 | H–Br 2.25, O–K 2.76 | −0.43 | 0.27 | yes |
| whole | whole | −264.6006 | −248.5267 | −0.772 | O–H 0.96, O–H 0.98 | H–Br 2.26, O–K 2.68 | −0.20 | 0.24 | yes |
| whole | whole | −264.5974 | −248.5267 | −0.769 | O–H 0.97, O–H 0.97 | H–Br 2.36, O–K 2.65 | −0.26 | 0.21 | yes |
| whole | whole | −264.5969 | −248.5267 | −0.768 | O–H 0.97, O–H 0.97 | H–Br 2.36, O–K 2.65 | −0.24 | 0.24 | yes |
| split | whole | −264.5937 | −248.5267 | −0.765 | O–H 0.96, O–H 0.98 | H–Br 2.26, O–K 2.66 | −0.06 | 0.29 | yes |
| split | whole | −264.5830 | −248.5267 | −0.754 | O–H 0.96, O–H 0.98 | H–Br 2.29, O–K 2.63 | 0.34 | 0.24 | yes |
| whole | whole | −264.5827 | −248.5267 | −0.754 | O–H 0.96, O–H 0.98 | H–Br 2.28, O–K 2.63 | 0.29 | 0.28 | yes |
| split | whole | −264.5006 | −248.5267 | −0.672 | O–H 0.96, O–H 0.98 | H–Br 2.35, O–K 2.80 | 1.08 | 0.38 | yes |
| whole | whole | −264.4170 | −248.5267 | −0.588 | O–H 0.96, O–H 0.98 | H–Br 2.37, O–K 2.79 | 0.91 | 0.31 | yes |
| whole | whole | −264.3497 | −248.5267 | −0.521 | O–H 0.96, O–H 0.97 | H–Br 2.38, O–K 2.65 | 1.38 | 0.33 | yes |
| whole | whole | −264.3221 | −248.5267 | −0.493 | O–H 0.96, O–H 0.97 | H–Br 2.52, O–K 2.65 | 1.91 | 0.14 | yes |
| whole | whole | −264.3181 | −248.5267 | −0.489 | O–H 0.96, O–H 0.96 | O–K 2.67, H–Br 2.74 | 1.99 | 0.15 | yes |
| whole | whole | −264.3093 | −248.5267 | −0.481 | O–H 0.96, O–H 0.97 | O–K 2.68, H–Br 2.70 | 1.67 | 0.19 | yes |
| whole | whole | −264.2857 | −248.5267 | −0.457 | O–H 0.96, O–H 0.97 | H–Br 2.50, O–K 2.68 | 2.22 | 0.25 | yes |
| split | whole | −264.2322 | −248.5267 | −0.404 | O–H 0.96, O–H 0.97 | H–Br 2.65, O–Pb 2.83 | 2.27 | 0.15 | yes |
| whole | whole | −264.2154 | −248.5267 | −0.387 | O–H 0.96, O–H 0.97 | H–Br 2.49, O–Pb 2.79 | 2.28 | 0.17 | yes |
| whole | whole | −264.1787 | −248.5267 | −0.350 | O–H 0.96, O–H 0.97 | H–Br 2.59, O–Pb 2.79 | 2.33 | 0.31 | yes |
| split | whole | −264.1089 | −248.5267 | −0.280 | O–H 0.97, O–H 0.97 | O–Pb 2.81, H–Pb 3.10 | 2.43 | 0.52 | yes, though still falling |
| whole | whole | −264.1049 | −248.5267 | −0.276 | O–H 0.96, O–H 0.97 | H–Br 2.50, O–Pb 2.99 | 1.43 | 0.13 | yes |
| split | split | −263.3267 | −248.5267 | 0.502 | O–H 0.96 | H–Br 1.69, O–Ca 2.24 | −0.92 | 4.31 | yes |
| split | split | −263.1612 | −248.5267 | 0.667 | O–H 0.96 | H–Br 1.61, O–Pb 2.22 | −1.38 | 2.62 | yes |
| split | split | −262.4772 | −248.5267 | 1.352 | O–H 0.96 | H–Br 1.48, O–K 2.56 | −0.10 | 2.57 | yes |
| split | split | −262.0612 | −248.5267 | 1.767 | O–H 0.97 | H–Br 1.41, O–K 2.52 | −0.01 | 0.81 | yes, though still falling |
| split | split | −260.4782 | −248.5267 | 3.350 | H–H 0.75 | O–Br 1.81, H–K 2.90 | −0.55 | 1.92 | yes |
| split | split | −258.7085 | −248.5267 | 5.120 | O–H 0.97 | O–Br 2.24, H–K 2.52 | 0.82 | 0.60 | yes |
| split | split | −258.0753 | −248.5267 | 5.753 | O–H 0.87 | O–Br 2.06, H–Br 2.44 | 0.88 | 0.18 | yes, though still falling |

### CO₂

| Started | Ended | Energy (eV) | E_slab (eV) | Adsorption energy (eV) | Its bonds (Å) | Closest contacts (Å) | Height (Å) | Face's largest move (Å) | Counts |
| --- | --- | --- | --- | --- | --- | --- | --- | --- | --- |
| whole | whole | −273.9133 | −248.5267 | −0.630 | C–O 1.16, C–O 1.16 | O–K 2.94, C–Br 3.30 | 0.04 | 0.15 | yes |
| whole | whole | −273.9129 | −248.5267 | −0.629 | C–O 1.16, C–O 1.16 | O–K 2.95, C–Br 3.31 | −0.01 | 0.14 | yes |
| whole | whole | −273.8201 | −248.5267 | −0.536 | C–O 1.15, C–O 1.16 | O–K 2.82, C–Br 3.40 | 1.35 | 0.07 | yes |
| whole | whole | −273.8178 | −248.5267 | −0.534 | C–O 1.15, C–O 1.16 | O–K 2.82, C–Br 3.42 | 1.34 | 0.09 | yes |
| whole | whole | −273.7967 | −248.5267 | −0.513 | C–O 1.15, C–O 1.16 | O–K 2.93, C–Br 3.47 | 1.57 | 0.14 | yes |
| whole | whole | −273.7842 | −248.5267 | −0.500 | C–O 1.16, C–O 1.16 | O–K 2.86, C–Br 3.57 | 1.86 | 0.14 | yes |
| whole | whole | −273.7352 | −248.5267 | −0.451 | C–O 1.16, C–O 1.16 | O–K 3.02, C–Br 3.37 | 2.54 | 0.20 | yes |
| whole | whole | −273.7348 | −248.5267 | −0.451 | C–O 1.16, C–O 1.16 | O–K 2.96, C–Br 3.39 | 2.55 | 0.18 | yes |
| whole | whole | −273.7179 | −248.5267 | −0.434 | C–O 1.16, C–O 1.16 | O–K 2.83, C–K 3.75 | 2.76 | 0.13 | yes |
| whole | whole | −273.7047 | −248.5267 | −0.421 | C–O 1.16, C–O 1.16 | O–K 2.85, C–K 3.83 | 2.94 | 0.10 | yes |
| whole | whole | −273.6838 | −248.5267 | −0.400 | C–O 1.16, C–O 1.16 | O–K 2.78, C–K 3.71 | 2.79 | 0.16 | yes |
| whole | whole | −273.6458 | −248.5267 | −0.362 | C–O 1.16, C–O 1.16 | O–K 2.86, C–Br 3.45 | 2.03 | 0.06 | yes |
| whole | whole | −273.6210 | −248.5267 | −0.337 | C–O 1.16, C–O 1.16 | C–Br 3.82, O–Br 3.90 | 3.05 | 0.05 | yes |
| whole | whole | −273.5602 | −248.5267 | −0.276 | C–O 1.16, C–O 1.16 | C–Br 3.45, O–Br 3.59 | 2.30 | 0.10 | yes |

### CO

| Started | Ended | Energy (eV) | E_slab (eV) | Adsorption energy (eV) | Its bonds (Å) | Closest contacts (Å) | Height (Å) | Face's largest move (Å) | Counts |
| --- | --- | --- | --- | --- | --- | --- | --- | --- | --- |
| whole | whole | −264.8363 | −248.5267 | −0.270 | O–C 1.12 | C–K 3.13, O–Br 3.79 | 0.67 | 0.10 | yes |
| whole | whole | −264.8281 | −248.5267 | −0.262 | O–C 1.12 | C–K 3.13, O–Br 3.98 | 1.26 | 0.11 | yes |
| whole | whole | −264.8074 | −248.5267 | −0.241 | O–C 1.12 | C–K 3.12, O–K 4.20 | 2.76 | 0.18 | yes |
| whole | whole | −264.7830 | −248.5267 | −0.217 | O–C 1.13 | C–K 3.12, O–Br 3.99 | 2.77 | 0.23 | yes |
| whole | whole | −264.7707 | −248.5267 | −0.205 | O–C 1.13 | C–Br 3.17, O–K 3.18 | 0.05 | 0.19 | yes |
| whole | whole | −264.7459 | −248.5267 | −0.180 | O–C 1.13 | C–Pb 3.34, O–Br 4.06 | 3.10 | 0.10 | yes |
| whole | whole | −264.7457 | −248.5267 | −0.179 | O–C 1.13 | O–K 2.99, C–K 3.94 | 1.27 | 0.11 | yes |
| whole | whole | −264.7366 | −248.5267 | −0.170 | O–C 1.13 | C–Br 3.34, O–Br 3.63 | 0.96 | 0.18 | yes |
| whole | whole | −264.6962 | −248.5267 | −0.130 | O–C 1.13 | O–K 3.20, C–K 4.11 | 2.65 | 0.09 | yes |
| whole | whole | −264.6936 | −248.5267 | −0.127 | O–C 1.13 | O–K 3.36, C–Br 3.74 | 2.54 | 0.11 | yes |
| whole | whole | −264.6850 | −248.5267 | −0.119 | O–C 1.13 | C–Br 3.73, O–Br 4.00 | 2.47 | 0.06 | yes |
| whole | whole | −264.6688 | −248.5267 | −0.103 | O–C 1.13 | O–Pb 3.84, C–Br 3.89 | 3.16 | 0.06 | yes |
| whole | whole | −264.6636 | −248.5267 | −0.097 | O–C 1.13 | O–K 3.33, C–K 3.50 | 1.77 | 0.15 | yes |
| whole | whole | −264.6429 | −248.5267 | −0.077 | O–C 1.13 | C–Br 3.52, O–K 3.75 | 2.22 | 0.07 | yes |

### NH₃

| Started | Ended | Energy (eV) | E_slab (eV) | Adsorption energy (eV) | Its bonds (Å) | Closest contacts (Å) | Height (Å) | Face's largest move (Å) | Counts |
| --- | --- | --- | --- | --- | --- | --- | --- | --- | --- |
| whole | whole | −269.9898 | −248.5267 | −0.686 | N–H 1.01, N–H 1.01, N–H 1.02 | H–Br 2.69, N–K 2.80 | 0.83 | 0.14 | yes |
| whole | whole | −269.9866 | −248.5267 | −0.683 | N–H 1.01, N–H 1.01, N–H 1.02 | H–Br 2.75, N–K 2.81 | 0.94 | 0.16 | yes |
| whole | whole | −269.9664 | −248.5267 | −0.663 | N–H 1.01, N–H 1.01, N–H 1.02 | H–Br 2.64, N–K 2.79 | 1.07 | 0.08 | yes |
| whole | whole | −269.9496 | −248.5267 | −0.646 | N–H 1.01, N–H 1.01, N–H 1.02 | H–Br 2.67, N–K 2.83 | 0.64 | 0.09 | yes |
| whole | whole | −269.9267 | −248.5267 | −0.623 | N–H 1.01, N–H 1.01, N–H 1.02 | H–Br 2.65, N–K 2.82 | 1.12 | 0.14 | yes |
| whole | whole | −269.9141 | −248.5267 | −0.611 | N–H 1.01, N–H 1.01, N–H 1.02 | H–Br 2.69, N–K 2.80 | 0.76 | 0.17 | yes |
| whole | whole | −269.8850 | −248.5267 | −0.581 | N–H 1.01, N–H 1.02, N–H 1.02 | H–Br 2.77, N–K 2.90 | 1.26 | 0.23 | yes |
| whole | whole | −269.7964 | −248.5267 | −0.493 | N–H 1.01, N–H 1.01, N–H 1.01 | N–Pb 2.70, H–Pb 3.08 | 2.45 | 0.34 | yes |
| whole | whole | −269.7697 | −248.5267 | −0.466 | N–H 1.01, N–H 1.01, N–H 1.02 | N–K 2.79, H–Br 2.90 | 2.23 | 0.16 | yes |
| whole | whole | −269.7644 | −248.5267 | −0.461 | N–H 1.01, N–H 1.01, N–H 1.02 | N–K 2.80, H–Br 2.90 | 2.32 | 0.21 | yes |
| whole | whole | −269.7621 | −248.5267 | −0.459 | N–H 1.01, N–H 1.01, N–H 1.02 | H–Br 2.66, N–K 3.07 | 0.01 | 0.37 | yes |
| whole | whole | −269.7618 | −248.5267 | −0.458 | N–H 1.01, N–H 1.01, N–H 1.01 | N–K 2.79, H–K 3.00 | 2.08 | 0.18 | yes |
| whole | whole | −269.5246 | −248.5267 | −0.221 | N–H 1.01, N–H 1.01, N–H 1.01 | H–Br 2.75, N–K 3.56 | 0.97 | 0.28 | yes |
| whole | whole | −269.3238 | −248.5267 | −0.020 | N–H 1.01, N–H 1.01, N–H 1.01 | H–Br 2.99, N–Br 4.00 | 2.78 | 0.06 | yes |

For the most strongly bound try, H₂O, E = −264.6290 − (−248.5267) − (−15.3019) = −0.800 eV. The whole search took 8 minutes on a machine with 60 CPU cores.

## The check in DFT

These lowest tries are run as they are in r²SCAN+rVV10, with a dipole correction, a 600 eV cutoff and a 1×1×1 mesh. Forces remain, since DFT relaxes nothing here and the held atoms never moved. For the clean slab VASP printed:

```
       N       E                     dE             d eps       ncg     rms          rms(c)
DAV:   1    -0.129297644808E+04   -0.12930E+04   -0.97048E+00   756   0.119E+01    0.332E+00
DAV:   2    -0.129299630964E+04   -0.19862E-01   -0.91541E-01  1120   0.409E+00    0.192E+00
DAV:   3    -0.129300014107E+04   -0.38314E-02   -0.24433E-01  1204   0.170E+00    0.860E-01
DAV:   4    -0.129299341411E+04    0.67270E-02   -0.35493E-02  1128   0.977E-01    0.500E-01
DAV:   5    -0.129299676755E+04   -0.33534E-02   -0.46806E-02  1240   0.580E-01    0.326E-01
DAV:   6    -0.129299464968E+04    0.21179E-02   -0.76444E-03  1056   0.501E-01    0.116E-01
DAV:   7    -0.129299568571E+04   -0.10360E-02   -0.97509E-03  1004   0.185E-01    0.175E-01
DAV:   8    -0.129299511096E+04    0.57475E-03   -0.95719E-04   856   0.197E-01    0.503E-02
DAV:   9    -0.129299522697E+04   -0.11601E-03   -0.16327E-03   864   0.884E-02    0.433E-02
DAV:  10    -0.129299522701E+04   -0.38010E-07   -0.84848E-05   560   0.493E-02
   1 F= -.12929952E+04 E0= -.12929952E+04  d E =-.109421E-87

  FREE ENERGIE OF THE ION-ELECTRON SYSTEM (eV)
  ---------------------------------------------------
  free  energy   TOTEN  =     -1292.99522701 eV

  energy  without entropy=    -1292.99522701  energy(sigma->0) =    -1292.99522701

 dipolmoment           0.000000      0.000000     -0.205998 electrons x Angstroem
```

With H₂O:

```
       N       E                     dE             d eps       ncg     rms          rms(c)
DAV:   1    -0.130878201950E+04   -0.13088E+04   -0.99798E+00   784   0.122E+01    0.291E+00
DAV:   2    -0.130881415860E+04   -0.32139E-01   -0.94102E-01  1152   0.390E+00    0.204E+00
DAV:   3    -0.130880626627E+04    0.78923E-02   -0.11403E-01  1192   0.117E+00    0.888E-01
DAV:   4    -0.130880872706E+04   -0.24608E-02   -0.27155E-02  1240   0.739E-01    0.311E-01
DAV:   5    -0.130880923686E+04   -0.50980E-03   -0.63513E-03  1088   0.231E-01    0.187E-01
DAV:   6    -0.130880923864E+04   -0.17779E-05   -0.24355E-03  1072   0.225E-01    0.100E-01
DAV:   7    -0.130880922607E+04    0.12572E-04   -0.10282E-03   896   0.112E-01    0.791E-02
DAV:   8    -0.130880920524E+04    0.20823E-04   -0.37209E-04   744   0.108E-01
   1 F= -.13088092E+04 E0= -.13088092E+04  d E =-.157874E-12

  FREE ENERGIE OF THE ION-ELECTRON SYSTEM (eV)
  ---------------------------------------------------
  free  energy   TOTEN  =     -1308.80920524 eV

  energy  without entropy=    -1308.80920524  energy(sigma->0) =    -1308.80920524

 dipolmoment           0.000000      0.000000     -0.284362 electrons x Angstroem

 POSITION                                       TOTAL-FORCE (eV/Angst)
 -----------------------------------------------------------------------------------
     -1.43279      8.61887     24.34533         0.026687     -0.007152     -0.003772
     -2.68800      9.41288     23.98954        -0.004196      0.003672      0.043509
      4.94640     10.11779     12.28735        -0.006185      0.020055     -0.015027
      4.57981      7.86838     13.86541        -0.044693     -0.047374      0.114631
      3.10379      7.69443     20.37935         0.048281      0.083730      0.050603
      2.66672      5.37889     21.93233        -0.023272      0.037072     -0.007926
     -2.20964      8.58349     23.78007        -0.031615      0.015927     -0.058468
      2.29863      3.09722      8.79117        -0.000005      0.005303     -0.009491
     -1.34677      4.09206     10.09956        -0.013505      0.013901     -0.010454
      3.37167     10.52673      9.93848        -0.000798      0.021454      0.013693
     -1.61824      8.72542     10.41370        -0.013559      0.000937      0.002033
      4.62929      1.62758     13.10020        -0.009123     -0.051640     -0.072475
      8.36530      4.29950     14.64217         0.002721      0.026234      0.000654
      0.71377      4.13917     14.77551        -0.062894      0.004048      0.113575
     -1.06041      8.53131     14.96427         0.010501     -0.022835     -0.067526
     -4.36229     10.53834     16.58014        -0.023081      0.022969     -0.050603
      8.89901      2.07458     18.06301         0.046612      0.015483     -0.090264
      8.38876      6.51090     18.61098        -0.000506     -0.007841     -0.029717
      0.31026      4.11017     20.12879         0.010785      0.020424     -0.008421
     -2.56614     10.10175     21.14357        -0.007835      0.028103      0.007862
      6.67146      1.86369     22.32343        -0.011397     -0.012433     -0.002022
      8.66584      6.10146     23.08265         0.008110      0.016770      0.007575
     10.77769      1.87873     22.97778        -0.002452      0.002664      0.032019
      4.45488      9.51223     20.40264        -0.027226     -0.019376     -0.032810
      8.12354      2.59511      8.13498        -0.003724     -0.014579     -0.014549
     -0.05323      0.94974      9.33337        -0.020723     -0.010599      0.009874
      0.71890      6.37281      9.25686        -0.009197      0.003875      0.000875
      8.03849      6.22660      9.75912        -0.012030      0.017384      0.030639
      4.66991      1.24136      9.77458         0.003399     -0.009814      0.028934
      4.22708      7.26296     10.15557        -0.006316      0.009085      0.004917
      1.99817      3.57740     11.87235         0.009854      0.019152      0.006910
      8.17396      2.37943     11.95244        -0.024538      0.011551     -0.014324
      1.07585      9.50959     12.20274         0.027687     -0.017556     -0.019360
     -1.08285      6.04945     12.78748         0.004042     -0.005122      0.002560
     -3.18408     10.41006     13.08313         0.021950     -0.121972     -0.067651
      5.47464      4.73526     13.14025         0.031823      0.079750      0.077725
     10.38834      1.58322     15.16390        -0.056096     -0.030832      0.081694
      1.76498      7.08974     15.21492        -0.011909      0.114096      0.137813
      7.59649      7.38799     15.53222         0.015024      0.017175      0.028318
      2.86877      2.14977     15.80792         0.028736     -0.020760      0.112257
      6.33975      0.53734     15.91760        -0.002248     -0.042606     -0.045034
     -1.19519      4.81983     17.15823         0.042669      0.036102      0.132187
      4.49787      9.03018     17.41055        -0.138173     -0.069484      0.260877
      6.41175      4.07411     17.49650        -0.012065      0.003579      0.097425
     -1.68607      9.64641     17.98876         0.011553     -0.079233      0.114150
      2.63727      5.09529     18.21114        -0.017375      0.017292     -0.032648
     -0.21213      0.84018     19.79803         0.002724     -0.023363      0.010914
      1.82867     10.82376     19.73835         0.016977     -0.017630     -0.000644
     -0.50319      7.23949     20.58590         0.018358     -0.016557      0.001962
      8.87010      3.70655     20.96336         0.000031      0.009138      0.008151
      6.76069      7.90502     21.05977        -0.044128      0.003043      0.001823
      3.72510      2.36649     21.03714        -0.022786      0.051082      0.009160
      3.67111     10.25560     23.05841        -0.046293     -0.067835     -0.026166
     -0.01768      4.84163     23.84831         0.035130      0.043940     -0.053231
      5.74533      4.62445     23.70964        -0.005620      0.044227     -0.048034
      1.78529      0.77029     23.96505         0.074955     -0.015323     -0.009956
      6.47286      3.77826     10.00564         0.031236      0.003910      0.062597
      1.89282      6.57047     11.87277         0.006112     -0.029525      0.004739
     -0.41292      1.10813     12.24300         0.007877     -0.030305      0.004750
      6.08296      8.12526     12.27511         0.020128     -0.003527     -0.023339
      3.54623      9.81476     14.11630         0.104322      0.016909     -0.335796
      4.75993      6.38298     15.47886        -0.002788      0.052033     -0.176689
      4.71220      1.63936     17.91784        -0.013902     -0.011235     -0.223696
      1.76875      7.94245     18.49673        -0.026788      0.038097     -0.084206
      4.33240      5.65006     20.47343         0.061235     -0.031746      0.033218
      1.85860      7.40161     22.28901         0.032593     -0.038711      0.008998
      2.88624      3.82699     23.51283        -0.003072     -0.053198     -0.025320
 -----------------------------------------------------------------------------------
    total drift:                                0.016745     -0.037696     -0.071202
```

For H₂O alone:

```
  FREE ENERGIE OF THE ION-ELECTRON SYSTEM (eV)
  ---------------------------------------------------
  free  energy   TOTEN  =       -15.06444121 eV

  energy  without entropy=      -15.06444121  energy(sigma->0) =      -15.06444121
```

So E = −1308.8092 − (−1292.9952) − (−15.0644) = −0.750 eV, against PET-MAD's −0.800. The largest force on the molecule's atoms is 0.07 eV/Å.

With NH₃:

```
       N       E                     dE             d eps       ncg     rms          rms(c)
DAV:   1    -0.131382033728E+04   -0.13138E+04   -0.10044E+01   780   0.122E+01    0.312E+00
DAV:   2    -0.131385034752E+04   -0.30010E-01   -0.91723E-01  1176   0.384E+00    0.199E+00
DAV:   3    -0.131384264116E+04    0.77064E-02   -0.12972E-01  1164   0.126E+00    0.718E-01
DAV:   4    -0.131384495390E+04   -0.23127E-02   -0.28549E-02  1216   0.722E-01    0.341E-01
DAV:   5    -0.131384553149E+04   -0.57759E-03   -0.71097E-03  1080   0.226E-01    0.196E-01
DAV:   6    -0.131384542200E+04    0.10949E-03   -0.22405E-03  1056   0.242E-01    0.919E-02
DAV:   7    -0.131384543675E+04   -0.14750E-04   -0.11253E-03   888   0.107E-01    0.690E-02
DAV:   8    -0.131384542028E+04    0.16463E-04   -0.29275E-04   712   0.111E-01
   1 F= -.13138454E+04 E0= -.13138454E+04  d E =-.277137-123

  FREE ENERGIE OF THE ION-ELECTRON SYSTEM (eV)
  ---------------------------------------------------
  free  energy   TOTEN  =     -1313.84542028 eV

  energy  without entropy=    -1313.84542028  energy(sigma->0) =    -1313.84542028

 dipolmoment           0.000000      0.000000     -0.305956 electrons x Angstroem

 POSITION                                       TOTAL-FORCE (eV/Angst)
 -----------------------------------------------------------------------------------
      6.54496      7.85759     24.31149        -0.072705      0.021383     -0.052556
      7.50266      8.13080     25.58564         0.014500     -0.028704      0.109887
     -4.08865      9.07121     24.28309        -0.019444      0.052233     -0.034915
      7.49368      8.10469     24.57332         0.086423     -0.037132     -0.014478
      4.94640     10.11779     12.28735        -0.005202      0.019264     -0.015389
      4.57981      7.86838     13.86541        -0.043563     -0.050900      0.115466
      3.09643      7.69789     20.37890         0.035085      0.052243      0.016677
      2.63152      5.35129     21.89147        -0.012992      0.015640     -0.005775
      2.29863      3.09722      8.79117         0.000567      0.004430     -0.011849
     -1.34677      4.09206     10.09956        -0.013740      0.012637     -0.011091
      3.37167     10.52673      9.93848        -0.000111      0.019898      0.013463
     -1.61824      8.72542     10.41370        -0.013284      0.000563      0.002685
      4.62929      1.62758     13.10020        -0.008185     -0.052548     -0.068905
      8.36530      4.29950     14.64217         0.001339      0.024125      0.001913
      0.71377      4.13917     14.77551        -0.060652      0.001205      0.115703
     -1.06041      8.53131     14.96427         0.011325     -0.022181     -0.069626
     -4.36229     10.53834     16.58014        -0.022202      0.024945     -0.060789
      8.89901      2.07458     18.06301         0.043324      0.017546     -0.083515
      8.38876      6.51090     18.61098         0.005582     -0.016870     -0.029971
      0.31358      4.14624     20.15241         0.000973      0.021470     -0.002971
     -2.62735     10.21252     21.03552        -0.014879      0.012608      0.007099
      6.66288      1.83508     22.37109         0.004879     -0.018544     -0.017636
      8.73352      6.07545     23.08650        -0.001424      0.002244      0.009748
     10.81988      1.84234     22.95748        -0.002568     -0.024555      0.044791
      4.45516      9.50384     20.38606        -0.029168     -0.006368      0.009111
      8.12354      2.59511      8.13498        -0.003536     -0.015426     -0.014831
     -0.05323      0.94974      9.33337        -0.020526     -0.011715      0.009663
      0.71890      6.37281      9.25686        -0.008294      0.003360      0.001441
      8.03849      6.22660      9.75912        -0.011839      0.016973      0.030748
      4.66991      1.24136      9.77458         0.003711     -0.010638      0.028797
      4.22708      7.26296     10.15557        -0.006426      0.007865      0.005020
      1.99817      3.57740     11.87235         0.010170      0.018961      0.006724
      8.17396      2.37943     11.95244        -0.024302      0.010890     -0.014121
      1.07585      9.50959     12.20274         0.028701     -0.019039     -0.019077
     -1.08285      6.04945     12.78748         0.004137     -0.005481      0.003491
     -3.18408     10.41006     13.08313         0.021625     -0.123684     -0.067258
      5.47464      4.73526     13.14025         0.031470      0.080804      0.079862
     10.38834      1.58322     15.16390        -0.055204     -0.033014      0.082877
      1.76498      7.08974     15.21492        -0.011958      0.119660      0.147170
      7.59649      7.38799     15.53222         0.014199      0.019550      0.029275
      2.86877      2.14977     15.80792         0.015899     -0.019970      0.102407
      6.33975      0.53734     15.91760         0.020589     -0.061777     -0.071419
     -1.19519      4.81983     17.15823         0.049813      0.048141      0.148377
      4.49787      9.03018     17.41055        -0.178685     -0.083317      0.247454
      6.41175      4.07411     17.49650        -0.012885      0.006538      0.096671
     -1.68607      9.64641     17.98876         0.020264     -0.101175      0.061316
      2.63727      5.09529     18.21114        -0.030278      0.038323     -0.061474
     -0.21213      0.84018     19.79803        -0.006532      0.015843     -0.041399
      1.82867     10.82376     19.73835         0.032393     -0.017981      0.029710
     -0.55819      7.29800     20.67621         0.032048     -0.007302     -0.012481
      8.87965      3.66088     20.97618        -0.013523      0.024315     -0.006761
      6.77561      7.92611     21.02688        -0.038433     -0.023965      0.006013
      3.76427      2.40608     20.97335        -0.012821      0.046380      0.042199
      3.73900     10.20079     23.07791        -0.038374     -0.053997     -0.048127
     -0.00170      4.77158     23.85370         0.040740      0.057536     -0.050507
      5.74895      4.67520     23.62912        -0.045371      0.055486     -0.020674
      1.89136      0.75972     23.84301         0.033984      0.027050     -0.006603
      6.47286      3.77826     10.00564         0.030123      0.003562      0.062241
      1.89282      6.57047     11.87277         0.007153     -0.030634      0.003125
     -0.41292      1.10813     12.24300         0.008474     -0.030675      0.005005
      6.08296      8.12526     12.27511         0.020994     -0.004526     -0.023965
      3.54623      9.81476     14.11630         0.098694      0.022633     -0.338725
      4.75993      6.38298     15.47886         0.000887      0.039058     -0.178682
      4.71220      1.63936     17.91784         0.012554      0.008696     -0.237068
      1.76875      7.94245     18.49673        -0.006943      0.034174     -0.032180
      4.33633      5.63412     20.47362         0.056182     -0.037079      0.037949
      1.87820      7.38313     22.29637         0.007878      0.012830      0.032859
      2.86750      3.80267     23.49136         0.039370     -0.071863     -0.022118
 -----------------------------------------------------------------------------------
    total drift:                               -0.000379      0.019423     -0.085635
```

For NH₃ alone:

```
  FREE ENERGIE OF THE ION-ELECTRON SYSTEM (eV)
  ---------------------------------------------------
  free  energy   TOTEN  =       -20.19720939 eV

  energy  without entropy=      -20.19720939  energy(sigma->0) =      -20.19720939
```

So E = −1313.8454 − (−1292.9952) − (−20.1972) = −0.653 eV, against PET-MAD's −0.686. The largest force on the molecule's atoms is 0.11 eV/Å.

With CO₂:

```
       N       E                     dE             d eps       ncg     rms          rms(c)
DAV:   1    -0.131858988659E+04   -0.13186E+04   -0.10217E+01   784   0.125E+01    0.292E+00
DAV:   2    -0.131861597309E+04   -0.26087E-01   -0.98989E-01  1176   0.402E+00    0.207E+00
DAV:   3    -0.131860764328E+04    0.83298E-02   -0.11281E-01  1200   0.116E+00    0.860E-01
DAV:   4    -0.131861056263E+04   -0.29194E-02   -0.28811E-02  1232   0.667E-01    0.310E-01
DAV:   5    -0.131861091550E+04   -0.35287E-03   -0.54265E-03  1120   0.222E-01    0.178E-01
DAV:   6    -0.131861088716E+04    0.28345E-04   -0.17801E-03  1072   0.187E-01    0.791E-02
DAV:   7    -0.131861088962E+04   -0.24607E-05   -0.66570E-04   864   0.959E-02
   1 F= -.13186109E+04 E0= -.13186109E+04  d E =-.524731E-14

  FREE ENERGIE OF THE ION-ELECTRON SYSTEM (eV)
  ---------------------------------------------------
  free  energy   TOTEN  =     -1318.61088962 eV

  energy  without entropy=    -1318.61088962  energy(sigma->0) =    -1318.61088962

 dipolmoment           0.000000      0.000000     -0.281675 electrons x Angstroem

 POSITION                                       TOTAL-FORCE (eV/Angst)
 -----------------------------------------------------------------------------------
     -0.92093      9.40417     23.90192        -0.019626      0.002183     -0.106299
      4.94640     10.11779     12.28735        -0.002358      0.022029     -0.014178
      4.57981      7.86838     13.86541        -0.041371     -0.049590      0.117602
      3.10602      7.69482     20.37267         0.067330      0.071141      0.036168
      2.64530      5.34625     21.88224        -0.007427      0.018765     -0.021039
     -0.09264     10.20884     23.80239         0.148013      0.154587      0.014641
     -1.72082      8.56624     23.96596        -0.113468     -0.152717      0.070885
      2.29863      3.09722      8.79117        -0.000727      0.005201     -0.009651
     -1.34677      4.09206     10.09956        -0.012746      0.011786     -0.011235
      3.37167     10.52673      9.93848        -0.000521      0.020878      0.013977
     -1.61824      8.72542     10.41370        -0.013110      0.001851      0.002979
      4.62929      1.62758     13.10020        -0.008021     -0.052401     -0.067669
      8.36530      4.29950     14.64217         0.000160      0.023298      0.001507
      0.71377      4.13917     14.77551        -0.058373      0.002038      0.115769
     -1.06041      8.53131     14.96427         0.013205     -0.020885     -0.070103
     -4.36229     10.53834     16.58014        -0.025995      0.026689     -0.069096
      8.89901      2.07458     18.06301         0.035356      0.014136     -0.067169
      8.38876      6.51090     18.61098        -0.000426     -0.009008     -0.030313
      0.31123      4.13985     20.16229         0.003485      0.019201      0.008740
     -2.68916     10.26573     20.99431        -0.005979      0.019790     -0.003001
      6.63040      1.74344     22.43323        -0.008101     -0.006184     -0.000469
      8.73059      6.08035     23.03145         0.007345      0.000287      0.022008
     10.76816      1.85783     23.04503        -0.014773      0.008521      0.004169
      4.46501      9.50339     20.39593        -0.040414     -0.008322     -0.030834
      8.12354      2.59511      8.13498        -0.002675     -0.015594     -0.014249
     -0.05323      0.94974      9.33337        -0.020089     -0.009950      0.009681
      0.71890      6.37281      9.25686        -0.009395      0.003197      0.001826
      8.03849      6.22660      9.75912        -0.011143      0.018446      0.031419
      4.66991      1.24136      9.77458         0.003239     -0.010349      0.028734
      4.22708      7.26296     10.15557        -0.006063      0.008323      0.003938
      1.99817      3.57740     11.87235         0.010089      0.019058      0.006278
      8.17396      2.37943     11.95244        -0.024415      0.011980     -0.014500
      1.07585      9.50959     12.20274         0.027286     -0.018278     -0.020084
     -1.08285      6.04945     12.78748         0.003499     -0.004831      0.004062
     -3.18408     10.41006     13.08313         0.023402     -0.123985     -0.067168
      5.47464      4.73526     13.14025         0.032613      0.079135      0.078771
     10.38834      1.58322     15.16390        -0.054647     -0.030815      0.083937
      1.76498      7.08974     15.21492        -0.014059      0.117799      0.144375
      7.59649      7.38799     15.53222         0.018991      0.020049      0.032779
      2.86877      2.14977     15.80792         0.009605     -0.019941      0.095842
      6.33975      0.53734     15.91760         0.020281     -0.061355     -0.075125
     -1.19519      4.81983     17.15823         0.045209      0.049450      0.159422
      4.49787      9.03018     17.41055        -0.158890     -0.081574      0.255101
      6.41175      4.07411     17.49650        -0.008282      0.009763      0.095575
     -1.68607      9.64641     17.98876         0.012282     -0.106746      0.060524
      2.63727      5.09529     18.21114        -0.039845      0.017737     -0.059910
     -0.21213      0.84018     19.79803        -0.038732      0.041584     -0.043392
      1.82867     10.82376     19.73835         0.037767     -0.034976      0.012293
     -0.53236      7.30568     20.66711        -0.002151      0.004304      0.022614
      8.86671      3.64013     21.00608        -0.003490      0.007117     -0.010266
      6.80171      7.92987     21.06455        -0.047998     -0.020284     -0.005320
      3.80480      2.41145     20.98103        -0.025597      0.045006      0.021484
      3.72180     10.20806     23.05637        -0.024724     -0.076507     -0.001483
      0.00780      4.80364     23.85428         0.019091      0.067886     -0.059813
      5.78017      4.69532     23.59554        -0.025209     -0.004282     -0.013027
      1.85786      0.84237     23.81233         0.079722     -0.004407     -0.002934
      6.47286      3.77826     10.00564         0.030995      0.003350      0.063136
      1.89282      6.57047     11.87277         0.006538     -0.030282      0.002806
     -0.41292      1.10813     12.24300         0.008092     -0.027480      0.002532
      6.08296      8.12526     12.27511         0.019621     -0.004076     -0.026158
      3.54623      9.81476     14.11630         0.098457      0.021862     -0.337649
      4.75993      6.38298     15.47886        -0.004574      0.042262     -0.178673
      4.71220      1.63936     17.91784         0.032747      0.011225     -0.222932
      1.76875      7.94245     18.49673         0.005404      0.059270     -0.034600
      4.34906      5.62655     20.46323         0.064362     -0.052517      0.050547
      1.91386      7.38349     22.29388        -0.012859     -0.014294      0.024293
      2.89461      3.81135     23.49713         0.024088     -0.029557     -0.012072
 -----------------------------------------------------------------------------------
    total drift:                               -0.003652     -0.011614     -0.100410
```

For CO₂ alone:

```
  FREE ENERGIE OF THE ION-ELECTRON SYSTEM (eV)
  ---------------------------------------------------
  free  energy   TOTEN  =       -25.19075556 eV

  energy  without entropy=      -25.19075556  energy(sigma->0) =      -25.19075556
```

So E = −1318.6109 − (−1292.9952) − (−25.1908) = −0.425 eV, against PET-MAD's −0.630. The largest force on the molecule's atoms is 0.21 eV/Å.

## Result

| Molecule | PET-MAD (eV) | DFT at that geometry, where checked (eV) | Closest contacts (Å) |
| --- | --- | --- | --- |
| H₂O | −0.80 | −0.75 | H–Br 2.30, O–K 2.71 |
| NH₃ | −0.69 | −0.65 | H–Br 2.69, N–K 2.80 |
| CO₂ | −0.63 | −0.42 | O–K 2.94, C–Br 3.30 |
| CO | −0.27 |  | C–K 3.13, O–Br 3.79 |
| H₂O, split | 0.50 |  | H–Br 1.69, O–Ca 2.24 |

DFT differs from PET-MAD by +0.05, +0.03 and +0.20 eV. The largest in size, 0.20 eV, is taken as PET-MAD's error bar for the molecules that were checked.

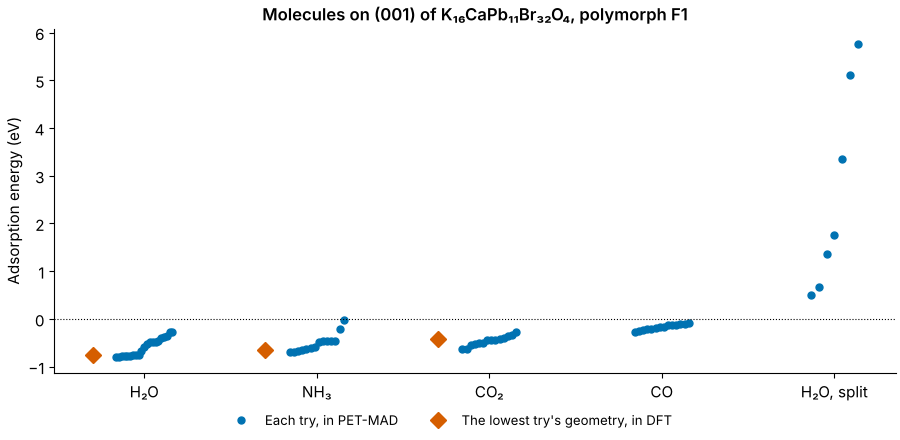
The adsorption energy at the end of each try that counts. Below zero the molecule is bound.

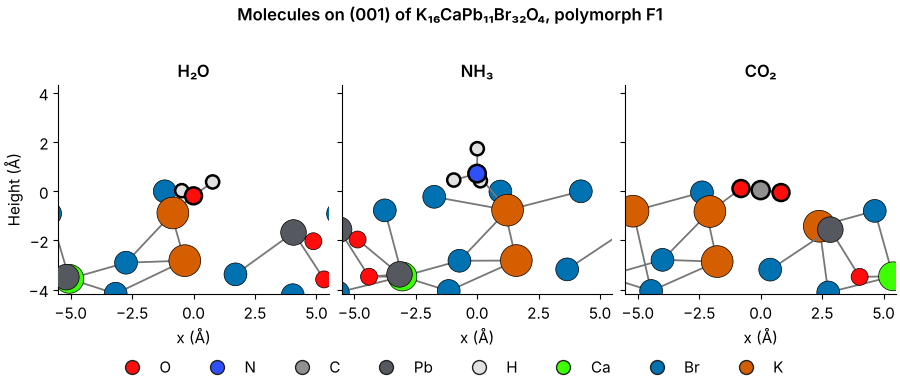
The geometries of the most strongly bound molecules in PET-MAD, seen along y, with a slice of the slab 7.2 Å deep. The molecule's atoms have heavy outlines and are drawn in front, and heights are from the face's outermost atom, which can lie outside the slice.

## Limits

These are static energies at 0 K for one molecule in each cell, with no zero-point energy or entropy. No barrier to splitting was calculated, and a search from random starts can miss the lowest site. Molecules with a spin, such as O₂, were left out, as PET-MAD has none. CO₂ was only started straight, and its lowest try stayed nearly so. Bent and bonded to the face, it might bind far more strongly. Under H₂O, split, an atom of the face moves 4.3 Å. Spin–orbit coupling is left out, though it is strong in Pb.
